# The orderings of KEr3Te3Br18Cl4 on framework F1

The nominal charges in KEr3Te3Br18Cl4 are K +1, Er +3, Te +4, Br -1 and Cl -1. This lists ways in which its elements can be arranged on one framework, each relaxed, atoms and cell together. These energies come from a learned interatomic potential, not from DFT, and are for static structures at zero pressure.

Framework F1 was taken from state S1. In its cell of 58 atoms, Cl and Br share sites, which gives 177232627 arrangements. With the shared sites taken as alike it has space group Cc, and 2 symmetry operations map the cell on itself. 4205 distinct ones were relaxed. A lattice cluster expansion proposed most of them, by importance sampling, but every energy is the potential's own.

The mean cell, in Å and degrees: a 6.900, b 16.988, c 17.501, α 87.7, β 78.6, γ 78.3
Its other atoms, in fractional coordinates:
K 0.251 0.516 0.141
K 0.013 0.987 0.640
Er 0.012 0.167 0.168
Er 0.424 0.338 0.667
Er 0.898 0.613 0.431
Er 0.762 0.891 0.931
Er 0.174 0.992 0.010
Er 0.411 0.512 0.510
Te 0.423 0.252 0.263
Te 0.919 0.252 0.763
Te 0.509 0.713 0.241
Te 0.469 0.791 0.742
Te 0.633 0.946 0.485
Te 0.827 0.558 0.986
The shared sites:
1 0.131 0.460 0.447
2 0.841 0.044 0.948
3 0.499 0.925 0.073
4 0.438 0.974 0.870
5 0.658 0.530 0.370
6 0.670 0.579 0.573
7 0.167 0.661 0.507
8 0.079 0.844 0.007
9 0.132 0.115 0.769
10 0.797 0.773 0.186
11 0.816 0.732 0.687
12 0.497 0.388 0.270
13 0.016 0.882 0.793
14 0.316 0.100 0.240
15 0.660 0.405 0.740
16 0.145 0.623 0.293
17 0.937 0.017 0.156
18 0.199 0.488 0.656
19 0.340 0.782 0.622
20 0.373 0.722 0.122
21 0.716 0.249 0.895
22 0.220 0.255 0.395
23 0.741 0.956 0.344
24 0.279 0.035 0.476
25 0.562 0.469 0.976
26 0.946 0.548 0.845
27 0.728 0.558 0.164
28 0.532 0.947 0.663
29 0.753 0.184 0.316
30 0.181 0.320 0.816
31 0.728 0.073 0.511
32 0.049 0.431 0.012
33 0.109 0.635 0.000
34 0.991 0.870 0.499
35 0.644 0.750 0.411
36 0.645 0.755 0.912
37 0.689 0.242 0.108
38 0.174 0.263 0.607
39 0.660 0.189 0.694
40 0.099 0.317 0.196
41 0.370 0.665 0.791
42 0.282 0.840 0.289
43 0.237 0.147 0.021
44 0.628 0.358 0.521

Each line gives the elements on the shared sites in that order, the space group before relaxing if it isn't P1, the number of arrangements that symmetry makes the same as this one, the relaxed volume in Å³/atom, and the energy in meV per atom above the lowest state of KEr3Te3Br18Cl4 that the search found. These are the 100 lowest of the 4205, in no order.

Cl Cl Br Br Cl Cl Cl Cl Br Br Br Br Cl Br Br Br Cl Br Br Br Br Br Br Br Br Br Br Br Br Br Br Br Br Br Br Br Br Br Br Br Br Br Br Br, ×2, 33.37, +0.8
Cl Cl Br Cl Cl Cl Cl Br Br Br Br Br Cl Br Br Br Br Cl Br Br Br Br Br Br Br Br Br Br Br Br Br Br Br Br Br Br Br Br Br Br Br Br Br Br, ×2, 33.46, +1.0
Cl Cl Cl Br Cl Br Cl Cl Br Br Br Br Br Br Br Br Br Cl Br Br Br Br Br Br Br Br Br Br Br Br Br Br Br Br Br Br Br Br Br Br Br Br Br Cl, ×2, 33.49, +0.9
Cl Cl Cl Cl Cl Br Cl Cl Br Br Br Br Cl Br Br Br Br Br Br Br Br Br Br Br Br Br Br Br Br Br Br Br Br Br Br Br Br Br Br Br Br Br Br Br, ×2, 33.33, +0.5
Cl Cl Br Cl Br Br Cl Cl Br Br Br Br Cl Br Br Cl Br Cl Br Br Br Br Br Br Br Br Br Br Br Br Br Br Br Br Br Br Br Br Br Br Br Br Br Br, ×2, 33.35, +1.1
Cl Cl Br Br Br Br Cl Cl Br Br Br Br Br Br Br Cl Cl Cl Br Br Br Br Br Br Br Br Br Br Br Br Br Br Br Br Br Br Br Br Br Br Br Br Cl Br, ×2, 33.38, +1.1
Cl Br Cl Cl Cl Cl Cl Cl Br Br Br Br Cl Br Br Br Br Br Br Br Br Br Br Br Br Br Br Br Br Br Br Br Br Br Br Br Br Br Br Br Br Br Br Br, ×2, 33.40, +1.1
Cl Cl Cl Br Cl Br Cl Cl Br Br Br Br Br Br Br Cl Br Cl Br Br Br Br Br Br Br Br Br Br Br Br Br Br Br Br Br Br Br Br Br Br Br Br Br Br, ×2, 33.38, +0.8
Cl Cl Cl Cl Br Cl Cl Cl Br Br Br Br Br Br Br Br Cl Br Br Br Br Br Br Br Br Br Br Br Br Br Br Br Br Br Br Br Br Br Br Br Br Br Br Br, ×2, 33.38, +0.3
Cl Cl Cl Cl Cl Br Br Cl Br Br Br Br Br Br Br Br Cl Cl Br Br Br Br Br Br Br Br Br Br Br Br Br Br Br Br Br Br Br Br Br Br Br Br Br Br, ×2, 33.46, +0.7
Cl Cl Br Cl Cl Cl Cl Cl Br Br Br Br Br Br Br Br Cl Br Br Br Br Br Br Br Br Br Br Br Br Br Br Br Br Br Br Br Br Br Br Br Br Br Br Br, ×2, 33.32, +0.1
Cl Cl Cl Cl Cl Br Cl Br Br Br Br Br Br Br Br Br Cl Cl Br Br Br Br Br Br Br Br Br Br Br Br Br Br Br Br Br Br Br Br Br Br Br Br Br Br, ×2, 33.47, +0.9
Cl Cl Br Cl Cl Br Cl Cl Br Br Br Br Br Br Br Br Br Cl Br Br Br Br Br Br Br Br Br Br Br Br Br Br Br Br Br Br Br Br Br Br Br Br Cl Br, ×2, 33.44, +0.8
Cl Cl Cl Br Cl Cl Cl Br Br Br Br Br Cl Br Br Br Cl Br Br Br Br Br Br Br Br Br Br Br Br Br Br Br Br Br Br Br Br Br Br Br Br Br Br Br, ×2, 33.49, +1.2
Cl Cl Cl Br Cl Cl Cl Cl Br Br Br Br Br Br Br Br Br Br Br Br Br Br Br Br Br Br Br Br Br Br Br Br Br Br Br Br Br Br Br Br Br Br Br Cl, ×2, 33.51, +0.9
Cl Cl Br Cl Br Cl Cl Cl Br Br Br Br Cl Br Br Cl Br Br Br Br Br Br Br Br Br Br Br Br Br Br Br Br Br Br Br Br Br Br Br Br Br Br Br Br, ×2, 33.37, +1.1
Cl Cl Br Cl Br Cl Cl Cl Br Br Br Br Cl Br Br Br Br Cl Br Br Br Br Br Br Br Br Br Br Br Br Br Br Br Br Br Br Br Br Br Br Br Br Br Br, ×2, 33.35, +0.6
Cl Cl Cl Cl Br Br Cl Cl Br Br Br Br Br Br Br Br Br Cl Br Br Br Br Br Br Br Br Br Br Br Br Br Br Br Br Br Br Br Br Br Br Br Br Cl Br, ×2, 33.48, +0.8
Cl Br Cl Cl Cl Br Cl Cl Br Br Br Br Cl Br Br Br Br Cl Br Br Br Br Br Br Br Br Br Br Br Br Br Br Br Br Br Br Br Br Br Br Br Br Br Br, ×2, 33.41, +1.2
Cl Cl Cl Br Br Br Cl Cl Br Br Br Br Cl Br Br Br Cl Cl Br Br Br Br Br Br Br Br Br Br Br Br Br Br Br Br Br Br Br Br Br Br Br Br Br Br, ×2, 33.34, +0.6
Br Cl Cl Cl Cl Br Cl Cl Br Br Br Br Cl Br Br Br Cl Br Br Br Br Br Br Br Br Br Br Br Br Br Br Br Br Br Br Br Br Br Br Br Br Br Br Br, ×2, 33.41, +1.1
Cl Cl Br Cl Br Cl Cl Cl Br Br Br Br Cl Br Br Br Br Br Br Br Br Br Br Br Br Br Br Br Br Br Br Br Br Br Br Br Br Br Br Br Br Br Br Cl, ×2, 33.48, +1.2
Cl Br Br Cl Cl Cl Cl Cl Br Br Br Br Br Br Br Br Cl Cl Br Br Br Br Br Br Br Br Br Br Br Br Br Br Br Br Br Br Br Br Br Br Br Br Br Br, ×2, 33.39, +0.7
Cl Cl Cl Br Br Br Cl Cl Br Br Br Br Cl Br Br Br Br Cl Br Br Br Br Br Br Br Br Br Br Br Br Br Br Br Br Br Br Br Br Br Br Br Br Cl Br, ×2, 33.43, +1.1
Cl Cl Br Cl Br Cl Br Cl Br Br Br Br Br Br Br Cl Cl Cl Br Br Br Br Br Br Br Br Br Br Br Br Br Br Br Br Br Br Br Br Br Br Br Br Br Br, ×2, 33.46, +1.1
Cl Cl Br Cl Cl Br Cl Cl Br Br Br Br Br Br Br Cl Cl Br Br Br Br Br Br Br Br Br Br Br Br Br Br Br Br Br Br Br Br Br Br Br Br Br Br Br, ×2, 33.31, +0.5
Cl Cl Br Cl Cl Br Cl Cl Br Br Br Br Br Br Br Br Cl Cl Br Br Br Br Br Br Br Br Br Br Br Br Br Br Br Br Br Br Br Br Br Br Br Br Br Br, Cc, ×1, 33.33, +0.2
Cl Cl Cl Cl Cl Cl Cl Br Br Br Br Br Br Br Br Br Cl Br Br Br Br Br Br Br Br Br Br Br Br Br Br Br Br Br Br Br Br Br Br Br Br Br Br Br, ×2, 33.48, +0.9
Cl Br Cl Cl Br Cl Cl Cl Br Br Br Br Br Br Br Br Cl Cl Br Br Br Br Br Br Br Br Br Br Br Br Br Br Br Br Br Br Br Br Br Br Br Br Br Br, ×2, 33.45, +0.8
Cl Cl Br Cl Cl Br Cl Cl Br Br Br Br Br Br Br Cl Br Br Br Br Br Br Br Br Br Br Br Br Br Br Br Br Br Br Br Br Br Br Br Br Br Br Br Cl, ×2, 33.43, +1.2
Br Cl Cl Cl Cl Br Cl Cl Br Br Br Br Cl Br Br Br Br Cl Br Br Br Br Br Br Br Br Br Br Br Br Br Br Br Br Br Br Br Br Br Br Br Br Br Br, ×2, 33.39, +1.1
Cl Cl Cl Cl Br Br Cl Cl Br Br Br Br Br Br Br Br Cl Br Br Br Br Br Br Br Br Br Br Br Br Br Br Br Br Br Br Br Br Br Br Br Br Br Cl Br, ×2, 33.49, +0.8
Cl Cl Br Br Br Cl Cl Cl Br Br Br Br Br Br Br Br Cl Cl Br Br Br Br Br Br Br Br Br Br Br Br Br Br Br Br Br Br Br Br Br Br Br Br Br Cl, ×2, 33.42, +0.6
Cl Cl Cl Br Cl Cl Cl Cl Br Br Br Br Br Br Br Br Br Br Br Br Br Br Br Br Br Br Br Br Br Br Br Br Br Br Br Br Br Br Br Br Br Br Cl Br, ×2, 33.48, +0.8
Cl Cl Br Cl Cl Br Cl Br Br Br Br Br Cl Br Br Br Cl Cl Br Br Br Br Br Br Br Br Br Br Br Br Br Br Br Br Br Br Br Br Br Br Br Br Br Br, ×2, 33.45, +1.0
Cl Cl Br Cl Cl Br Cl Cl Br Br Br Br Br Br Br Br Br Cl Br Br Br Br Br Br Br Br Br Br Br Br Br Br Br Br Br Br Br Br Br Br Br Br Br Cl, ×2, 33.43, +0.8
Cl Cl Cl Cl Cl Cl Cl Br Br Br Br Br Br Br Br Br Br Cl Br Br Br Br Br Br Br Br Br Br Br Br Br Br Br Br Br Br Br Br Br Br Br Br Br Br, ×2, 33.49, +0.9
Cl Cl Cl Cl Cl Cl Br Cl Br Br Br Br Br Br Br Cl Br Br Br Br Br Br Br Br Br Br Br Br Br Br Br Br Br Br Br Br Br Br Br Br Br Br Br Br, ×2, 33.45, +1.1
Cl Cl Cl Br Br Br Cl Cl Br Br Br Br Cl Br Br Br Cl Br Br Br Br Br Br Br Br Br Br Br Br Br Br Br Br Br Br Br Br Br Br Br Br Br Cl Br, ×2, 33.44, +1.1
Br Cl Cl Cl Cl Cl Cl Cl Br Br Br Br Cl Br Br Br Br Br Br Br Br Br Br Br Br Br Br Br Br Br Br Br Br Br Br Br Br Br Br Br Br Br Br Br, ×2, 33.39, +1.0
Cl Cl Br Cl Br Br Cl Cl Br Br Br Br Cl Br Br Br Cl Cl Br Br Br Br Br Br Br Br Br Br Br Br Br Br Br Br Br Br Br Br Br Br Br Br Br Br, ×2, 33.37, +0.7
Cl Cl Br Br Br Br Cl Cl Br Br Br Br Br Br Br Cl Cl Cl Br Br Br Br Br Br Br Br Br Br Br Br Br Br Br Br Br Br Br Br Br Br Br Br Br Cl, ×2, 33.35, +1.0
Cl Cl Cl Br Cl Br Cl Cl Br Br Br Br Br Br Br Br Br Cl Br Br Br Br Br Br Br Br Br Br Br Br Br Br Br Br Br Br Br Br Br Br Br Br Cl Br, ×2, 33.45, +0.8
Cl Cl Br Cl Cl Cl Cl Cl Br Br Br Br Br Br Br Br Br Br Br Br Br Br Br Br Br Br Br Br Br Br Br Br Br Br Br Br Br Br Br Br Br Br Br Cl, ×2, 33.43, +0.7
Cl Cl Br Br Cl Cl Cl Cl Br Br Br Br Cl Br Br Br Br Cl Br Br Br Br Br Br Br Br Br Br Br Br Br Br Br Br Br Br Br Br Br Br Br Br Br Br, ×2, 33.38, +0.7
Cl Cl Cl Br Cl Br Cl Cl Br Br Br Br Br Br Br Br Cl Cl Br Br Br Br Br Br Br Br Br Br Br Br Br Br Br Br Br Br Br Br Br Br Br Br Br Br, ×2, 33.35, +0.2
Cl Cl Cl Cl Cl Br Br Cl Br Br Br Br Br Br Br Cl Br Cl Br Br Br Br Br Br Br Br Br Br Br Br Br Br Br Br Br Br Br Br Br Br Br Br Br Br, ×2, 33.44, +1.1
Cl Cl Br Cl Cl Cl Cl Cl Br Br Br Br Br Br Br Br Br Cl Br Br Br Br Br Br Br Br Br Br Br Br Br Br Br Br Br Br Br Br Br Br Br Br Br Br, ×2, 33.31, +0.1
Cl Cl Cl Cl Br Cl Cl Cl Br Br Br Br Br Br Br Cl Br Br Br Br Br Br Br Br Br Br Br Br Br Br Br Br Br Br Br Br Br Br Br Br Br Br Br Br, ×2, 33.36, +0.7
Cl Br Cl Br Cl Cl Cl Cl Br Br Br Br Br Br Br Br Cl Cl Br Br Br Br Br Br Br Br Br Br Br Br Br Br Br Br Br Br Br Br Br Br Br Br Br Br, ×2, 33.48, +0.9
Cl Cl Cl Cl Br Cl Cl Cl Br Br Br Br Br Br Br Br Br Cl Br Br Br Br Br Br Br Br Br Br Br Br Br Br Br Br Br Br Br Br Br Br Br Br Br Br, ×2, 33.35, +0.2
Cl Cl Br Cl Br Br Cl Cl Br Br Br Br Br Br Br Cl Br Cl Br Br Br Br Br Br Br Br Br Br Br Br Br Br Br Br Br Br Br Br Br Br Br Br Br Cl, ×2, 33.45, +1.2
Cl Cl Cl Cl Cl Br Cl Cl Br Br Br Br Br Br Br Br Br Br Br Br Br Br Br Br Br Br Br Br Br Br Br Br Br Br Br Br Br Br Br Br Br Br Br Cl, ×2, 33.46, +0.8
Cl Cl Cl Br Cl Br Cl Cl Br Br Br Br Cl Br Br Br Br Cl Br Br Br Br Br Br Br Br Br Br Br Br Br Br Br Br Br Br Br Br Br Br Br Br Br Br, ×2, 33.36, +0.7
Cl Cl Cl Cl Cl Br Cl Br Br Br Br Br Cl Br Br Br Cl Br Br Br Br Br Br Br Br Br Br Br Br Br Br Br Br Br Br Br Br Br Br Br Br Br Br Br, ×2, 33.45, +1.2
Cl Cl Br Br Cl Cl Cl Cl Br Br Br Br Br Br Br Br Br Cl Br Br Br Br Br Br Br Br Br Br Br Br Br Br Br Br Br Br Br Br Br Br Br Br Cl Br, ×2, 33.49, +0.9
Br Cl Cl Br Cl Cl Cl Cl Br Br Br Br Cl Br Br Br Cl Br Br Br Br Br Br Br Br Br Br Br Br Br Br Br Br Br Br Br Br Br Br Br Br Br Br Br, ×2, 33.49, +1.2
Cl Cl Cl Br Br Cl Cl Cl Br Br Br Br Br Br Br Br Cl Br Br Br Br Br Br Br Br Br Br Br Br Br Br Br Br Br Br Br Br Br Br Br Br Br Br Cl, ×2, 33.46, +0.8
Br Cl Cl Cl Cl Cl Cl Cl Br Br Br Br Br Br Br Br Cl Br Br Br Br Br Br Br Br Br Br Br Br Br Br Br Br Br Br Br Br Br Br Br Br Br Br Br, ×2, 33.41, +0.6
Cl Cl Br Br Cl Cl Cl Cl Br Br Br Br Br Br Br Cl Cl Br Br Br Br Br Br Br Br Br Br Br Br Br Br Br Br Br Br Br Br Br Br Br Br Br Br Br, ×2, 33.36, +0.6
Cl Cl Cl Br Br Cl Cl Cl Br Br Br Br Br Br Br Br Cl Cl Br Br Br Br Br Br Br Br Br Br Br Br Br Br Br Br Br Br Br Br Br Br Br Br Br Br, Cc, ×1, 33.35, +0.2
Cl Cl Br Br Cl Cl Cl Cl Br Br Br Br Br Br Br Br Cl Cl Br Br Br Br Br Br Br Br Br Br Br Br Br Br Br Br Br Br Br Br Br Br Br Br Br Br, ×2, 33.36, +0.2
Cl Cl Cl Br Br Cl Cl Cl Br Br Br Br Br Br Br Cl Cl Br Br Br Br Br Br Br Br Br Br Br Br Br Br Br Br Br Br Br Br Br Br Br Br Br Br Br, ×2, 33.40, +0.7
Cl Cl Br Cl Br Cl Cl Cl Br Br Br Br Br Br Br Cl Br Br Br Br Br Br Br Br Br Br Br Br Br Br Br Br Br Br Br Br Br Br Br Br Br Br Br Cl, ×2, 33.48, +1.1
Cl Cl Br Br Cl Br Cl Cl Br Br Br Br Br Br Br Br Cl Cl Br Br Br Br Br Br Br Br Br Br Br Br Br Br Br Br Br Br Br Br Br Br Br Br Br Cl, ×2, 33.49, +0.9
Cl Cl Br Cl Cl Br Cl Cl Br Br Br Br Cl Br Br Br Cl Br Br Br Br Br Br Br Br Br Br Br Br Br Br Br Br Br Br Br Br Br Br Br Br Br Br Br, ×2, 33.34, +0.6
Cl Cl Br Cl Br Cl Cl Br Br Br Br Br Cl Br Br Br Cl Cl Br Br Br Br Br Br Br Br Br Br Br Br Br Br Br Br Br Br Br Br Br Br Br Br Br Br, ×2, 33.48, +1.2
Cl Cl Cl Cl Br Br Cl Cl Br Br Br Br Cl Br Br Br Cl Br Br Br Br Br Br Br Br Br Br Br Br Br Br Br Br Br Br Br Br Br Br Br Br Br Br Br, ×2, 33.37, +0.8
Cl Cl Cl Br Br Br Cl Cl Br Br Br Br Br Br Br Br Cl Cl Br Br Br Br Br Br Br Br Br Br Br Br Br Br Br Br Br Br Br Br Br Br Br Br Br Cl, ×2, 33.42, +0.7
Cl Cl Br Cl Br Cl Cl Cl Br Br Br Br Br Br Br Br Br Cl Br Br Br Br Br Br Br Br Br Br Br Br Br Br Br Br Br Br Br Br Br Br Br Br Br Cl, ×2, 33.43, +0.6
Cl Cl Cl Br Cl Cl Br Cl Br Br Br Br Br Br Br Br Cl Cl Br Br Br Br Br Br Br Br Br Br Br Br Br Br Br Br Br Br Br Br Br Br Br Br Br Br, ×2, 33.50, +1.0
Cl Cl Cl Cl Br Br Cl Cl Br Br Br Br Cl Br Br Br Br Br Br Br Br Br Br Br Br Br Br Br Br Br Br Br Br Br Br Br Br Br Br Br Br Br Cl Br, ×2, 33.47, +1.2
Cl Cl Br Br Br Cl Cl Cl Br Br Br Br Cl Br Br Br Br Cl Br Br Br Br Br Br Br Br Br Br Br Br Br Br Br Br Br Br Br Br Br Br Br Br Br Cl, ×2, 33.44, +1.1
Cl Cl Cl Cl Cl Cl Cl Cl Br Br Br Br Br Br Br Br Br Br Br Br Br Br Br Br Br Br Br Br Br Br Br Br Br Br Br Br Br Br Br Br Br Br Br Br, Cc, ×1, 33.32, 0.0
Cl Cl Cl Br Cl Cl Cl Br Br Br Br Br Br Br Br Br Cl Cl Br Br Br Br Br Br Br Br Br Br Br Br Br Br Br Br Br Br Br Br Br Br Br Br Br Br, ×2, 33.49, +0.9
Cl Br Cl Cl Cl Br Cl Cl Br Br Br Br Br Br Br Cl Br Cl Br Br Br Br Br Br Br Br Br Br Br Br Br Br Br Br Br Br Br Br Br Br Br Br Br Br, ×2, 33.42, +1.2
Cl Cl Br Br Br Cl Cl Cl Br Br Br Br Cl Br Br Br Cl Cl Br Br Br Br Br Br Br Br Br Br Br Br Br Br Br Br Br Br Br Br Br Br Br Br Br Br, ×2, 33.35, +0.7
Cl Br Br Cl Cl Cl Cl Cl Br Br Br Br Cl Br Br Br Br Cl Br Br Br Br Br Br Br Br Br Br Br Br Br Br Br Br Br Br Br Br Br Br Br Br Br Br, ×2, 33.42, +1.1
Cl Cl Br Cl Br Cl Cl Cl Br Br Br Br Br Br Br Br Br Cl Br Br Br Br Br Br Br Br Br Br Br Br Br Br Br Br Br Br Br Br Br Br Br Br Cl Br, ×2, 33.47, +0.8
Cl Cl Br Br Cl Br Cl Cl Br Br Br Br Br Br Br Cl Cl Br Br Br Br Br Br Br Br Br Br Br Br Br Br Br Br Br Br Br Br Br Br Br Br Br Cl Br, ×2, 33.47, +1.1
Cl Cl Br Cl Cl Br Cl Cl Br Br Br Br Cl Br Br Cl Br Br Br Br Br Br Br Br Br Br Br Br Br Br Br Br Br Br Br Br Br Br Br Br Br Br Br Br, Cc, ×1, 33.33, +0.9
Cl Cl Cl Cl Br Br Br Cl Br Br Br Br Br Br Br Br Cl Cl Br Br Br Br Br Br Br Br Br Br Br Br Br Br Br Br Br Br Br Br Br Br Br Br Br Cl, ×2, 33.52, +1.2
Cl Br Cl Cl Cl Br Cl Cl Br Br Br Br Br Br Br Cl Cl Br Br Br Br Br Br Br Br Br Br Br Br Br Br Br Br Br Br Br Br Br Br Br Br Br Br Br, ×2, 33.40, +1.1
Cl Cl Br Cl Cl Br Cl Cl Br Br Br Br Cl Br Br Br Br Br Br Br Br Br Br Br Br Br Br Br Br Br Br Br Br Br Br Br Br Br Br Br Br Br Br Cl, ×2, 33.43, +1.2
Cl Cl Br Cl Cl Br Cl Br Br Br Br Br Br Br Br Cl Cl Cl Br Br Br Br Br Br Br Br Br Br Br Br Br Br Br Br Br Br Br Br Br Br Br Br Br Br, ×2, 33.46, +1.2
Cl Cl Cl Cl Br Br Br Cl Br Br Br Br Br Br Br Cl Cl Cl Br Br Br Br Br Br Br Br Br Br Br Br Br Br Br Br Br Br Br Br Br Br Br Br Br Br, ×2, 33.46, +1.1
Cl Br Cl Cl Cl Br Cl Cl Br Br Br Br Br Br Br Br Cl Cl Br Br Br Br Br Br Br Br Br Br Br Br Br Br Br Br Br Br Br Br Br Br Br Br Br Br, ×2, 33.40, +0.8
Cl Cl Br Cl Br Br Cl Cl Br Br Br Br Br Br Br Br Cl Cl Br Br Br Br Br Br Br Br Br Br Br Br Br Br Br Br Br Br Br Br Br Br Br Br Br Cl, ×2, 33.44, +0.7
Cl Br Cl Cl Cl Cl Cl Cl Br Br Br Br Br Br Br Br Br Br Br Br Br Br Br Br Br Br Br Br Br Br Br Br Br Br Br Br Br Br Br Br Br Br Cl Br, ×2, 33.52, +1.2
Cl Cl Cl Cl Br Cl Cl Cl Br Br Br Br Cl Br Br Br Br Br Br Br Br Br Br Br Br Br Br Br Br Br Br Br Br Br Br Br Br Br Br Br Br Br Br Br, ×2, 33.37, +0.7
Cl Cl Cl Br Br Cl Cl Cl Br Br Br Br Br Br Br Br Br Cl Br Br Br Br Br Br Br Br Br Br Br Br Br Br Br Br Br Br Br Br Br Br Br Br Br Cl, ×2, 33.46, +0.8
Cl Cl Cl Cl Cl Br Br Cl Br Br Br Br Cl Br Br Br Br Cl Br Br Br Br Br Br Br Br Br Br Br Br Br Br Br Br Br Br Br Br Br Br Br Br Br Br, ×2, 33.46, +1.1
Cl Cl Br Cl Cl Cl Cl Cl Br Br Br Br Cl Br Br Br Br Br Br Br Br Br Br Br Br Br Br Br Br Br Br Br Br Br Br Br Br Br Br Br Br Br Br Br, ×2, 33.32, +0.5
Cl Cl Cl Cl Cl Br Cl Br Br Br Br Br Cl Br Br Br Br Cl Br Br Br Br Br Br Br Br Br Br Br Br Br Br Br Br Br Br Br Br Br Br Br Br Br Br, ×2, 33.44, +1.1
Cl Cl Br Br Cl Cl Cl Cl Br Br Br Br Br Br Br Br Cl Br Br Br Br Br Br Br Br Br Br Br Br Br Br Br Br Br Br Br Br Br Br Br Br Br Cl Br, ×2, 33.46, +0.8
Cl Cl Cl Br Cl Br Cl Cl Br Br Br Br Cl Br Br Br Cl Br Br Br Br Br Br Br Br Br Br Br Br Br Br Br Br Br Br Br Br Br Br Br Br Br Br Br, ×2, 33.36, +0.7
Cl Cl Cl Br Br Cl Cl Cl Br Br Br Br Br Br Br Cl Br Cl Br Br Br Br Br Br Br Br Br Br Br Br Br Br Br Br Br Br Br Br Br Br Br Br Br Br, ×2, 33.41, +0.9
Cl Cl Br Cl Br Br Cl Cl Br Br Br Br Br Br Br Cl Cl Cl Br Br Br Br Br Br Br Br Br Br Br Br Br Br Br Br Br Br Br Br Br Br Br Br Br Br, ×2, 33.36, +0.7
Cl Br Cl Cl Cl Cl Cl Cl Br Br Br Br Br Br Br Br Cl Br Br Br Br Br Br Br Br Br Br Br Br Br Br Br Br Br Br Br Br Br Br Br Br Br Br Br, ×2, 33.38, +0.7
Cl Br Br Cl Br Cl Cl Cl Br Br Br Br Br Br Br Cl Cl Cl Br Br Br Br Br Br Br Br Br Br Br Br Br Br Br Br Br Br Br Br Br Br Br Br Br Br, ×2, 33.46, +1.2

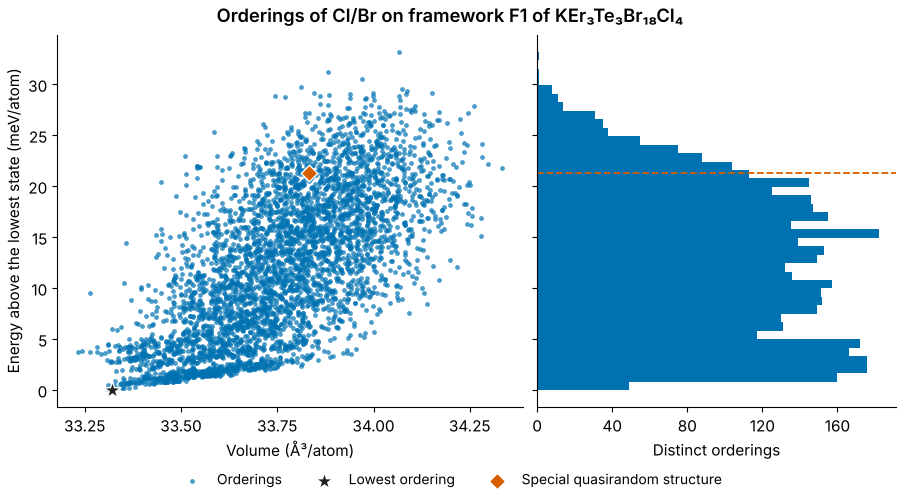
A sample of 4,205 orderings of Cl/Br in the 58-atom cell of framework F1, weighted towards low energies, lies from 0.0 to +33.2 meV/atom once relaxed. The special quasirandom structure lies at +21.3.
